# Field gradients at the nuclei: Cs5NaSb2O8, polymorph F1

The nominal charges in Cs5NaSb2O8 are Cs +1, Na +1, Sb +5 and O -2.

A nucleus with a spin above 1/2 isn't spherical, so its energy depends on its direction in the gradient of the electric field at its site. That gradient is a traceless tensor, zero at a cubic site, and comes mostly from the atom's own p and d electrons close to the nucleus. It is therefore a sensitive mark of how a site is bonded. Its principal values are ordered so that |Vxx| ≤ |Vyy| ≤ |Vzz|, and it is described by Vzz and the asymmetry η = |Vxx − Vyy|/|Vzz|. The sign of Vzz means little where η is near 1.

VASP finds the tensor from the all-electron density that the PAW method rebuilds inside each atom. The structures are held as they were relaxed in r²SCAN+rVV10, and the dispersion term, which hardly touches the density, is left out here. Each run is made in r²SCAN and again in LAK, a meta-GGA of another design, and the difference is the error bar. Each functional has its own zero of total energy, so the two energies can't be compared. The bar shows how far a value hangs on the functional, and leaves out the error of the structure, vibrations and spin–orbit coupling. Like atoms' values are averaged. A gradient under 0.005×10²¹ V/m² is within the numerical noise, and gets no η or coupling.

The coupling C_Q = eQVzz/h sets the levels of H = h C_Q [3Iz² − I(I + 1) + η(Ix² − Iy²)]/(4I(2I − 1)), whose transitions in no magnetic field are the lines of quadrupole resonance. Nuclear constants, which are inputs: ¹⁷O, spin 5/2, Q = -25.6 mb; ²³Na, spin 3/2, Q = 104 mb; ¹²¹Sb, spin 5/2, Q = -543 mb; ¹³³Cs, spin 7/2, Q = -3.43 mb.

Ordering of polymorph F1: F1-1, P-1, 32 atoms, standing for orderings with 100% of the polymorph's weight at 300 K. Within 0.1 Å F1-1 has the symmetry P2/c, so small splittings between sites which that makes alike may be left over from the relaxation.

For reference, Cs3SbO4 and Na3SbO4 are relaxed in the same way and put through the same calculation. They made up the lowest mixture of competing phases at 0 K in the learned potential of the structure search. DFT may favour another mixture, so a sample that split could hold other phases, with other spectra.

## Cs5NaSb2O8, polymorph F1, ordering F1-1

Within 0.02 Å its space group is P-1, and its cell of 32 atoms has these vectors in Å, which fix x, y and z: a₁ = (8.7519, -0.0006, -0.0005); a₂ = (-0.0111, 8.7690, 0.0073); a₃ = (-0.0202, -0.1954, 9.3180). Each atom's number in VASP's tables for this cell (a supercell has its own), its site and its fractional coordinates are:

```
  1 O1    0.27490 0.46958 0.01282
  2 O1    0.72510 0.53042 0.98718
  3 O2    0.27488 0.53055 0.48509
  4 O2    0.72512 0.46945 0.51491
  5 O3    0.31990 0.18164 0.82266
  6 O4    0.65956 0.84260 0.84847
  7 O5    0.31649 0.81505 0.68013
  8 O6    0.65663 0.15464 0.64784
  9 O3    0.68010 0.81836 0.17734
 10 O4    0.34044 0.15740 0.15153
 11 O5    0.68351 0.18495 0.31987
 12 O6    0.34337 0.84536 0.35216
 13 O7    0.97062 0.77520 0.99432
 14 O7    0.02938 0.22480 0.00568
 15 O8    0.97046 0.22488 0.50891
 16 O8    0.02954 0.77512 0.49109
 17 Na1   0.48566 0.99799 0.74947
 18 Na1   0.51434 0.00201 0.25053
 19 Sb1   0.75771 0.25720 0.49929
 20 Sb1   0.24229 0.74280 0.50071
 21 Sb2   0.75765 0.74291 0.00076
 22 Sb2   0.24235 0.25709 0.99924
 23 Cs1   0.70026 0.20187 0.98931
 24 Cs1   0.29974 0.79813 0.01069
 25 Cs2   0.70071 0.79773 0.50842
 26 Cs2   0.29929 0.20227 0.49158
 27 Cs3   0.00726 0.50096 0.75036
 28 Cs4   0.99712 0.00120 0.24998
 29 Cs5   0.51007 0.49956 0.24995
 30 Cs5   0.48993 0.50044 0.75005
 31 Cs3   0.99273 0.49904 0.24964
 32 Cs4   0.00288 0.99880 0.75002
```

| Site | Atoms in the cell | Neighbours (within 1.2 times either atom's nearest, as they are or scaled by covalent radii, with no atom but hydrogen between; a cation among anions lists only those) |
| --- | --- | --- |
| O1 | 2 | 1 Sb at 1.89 Å; 5 Cs at 2.89–3.40 Å |
| O2 | 2 | 1 Sb at 1.89 Å; 5 Cs at 2.89–3.42 Å |
| O3 | 2 | 1 Sb at 1.89 Å; 1 Na at 2.26 Å; 3 Cs at 3.10–3.27 Å |
| O4 | 2 | 1 Sb at 1.89 Å; 1 Na at 2.25 Å; 4 Cs at 3.21–3.45 Å |
| O5 | 2 | 1 Sb at 1.89 Å; 1 Na at 2.27 Å; 3 Cs at 3.09–3.25 Å; 1 Cs at 3.92 Å |
| O6 | 2 | 1 Sb at 1.89 Å; 1 Na at 2.25 Å; 4 Cs at 3.22–3.48 Å |
| O7 | 2 | 1 Sb at 1.89 Å; 5 Cs at 2.89–3.43 Å |
| O8 | 2 | 1 Sb at 1.89 Å; 5 Cs at 2.89–3.45 Å |
| Na1 | 2 | 4 O at 2.25–2.27 Å |
| Sb1 | 2 | 4 O at 1.89 Å |
| Sb2 | 2 | 4 O at 1.89 Å |
| Cs1 | 2 | 5 O at 2.89–3.41 Å |
| Cs2 | 2 | 5 O at 2.89–3.39 Å |
| Cs3 | 2 | 8 O at 3.29–3.45 Å; 1 O at 3.92 Å |
| Cs4 | 2 | 8 O at 3.04–3.47 Å |
| Cs5 | 2 | 8 O at 3.02–3.48 Å |

The main run is in r²SCAN, on a 3×3×3 mesh of k-points. Its settings, its last cycles and its gradients are:

```
ENCUT = 600
LASPH = True
EDIFF = 6.4e-06
ISMEAR = 0
SIGMA = 0.03
METAGGA = R2SCAN
LEFG = True

       N       E                     dE             d eps       ncg     rms          rms(c)
DAV:   6    -0.528255218054E+03   -0.12288E-03   -0.18899E-03  8895   0.336E-01    0.727E-02
DAV:   7    -0.528255260425E+03   -0.42370E-04   -0.15108E-04  7920   0.771E-02    0.206E-02
DAV:   8    -0.528255258784E+03    0.16407E-05   -0.12486E-05  4530   0.381E-02
   1 F= -.52825526E+03 E0= -.52825526E+03  d E =-.104423E-19

Electric field gradients (V/A^2)
---------------------------------------------------------------------
 ion       V_xx      V_yy      V_zz      V_xy      V_xz      V_yz
---------------------------------------------------------------------
   1     -57.302   112.221   -54.919    20.134     0.051    10.267
   2     -57.302   112.221   -54.919    20.134     0.051    10.267
   3     -57.115   111.862   -54.747   -20.719    -0.224    11.470
   4     -57.115   111.862   -54.747   -20.719    -0.224    11.470
   5     -35.005   -37.880    72.885   -21.758   -49.660    45.036
   6     -20.909   -17.551    38.460   -38.190    55.252   -59.061
   7     -37.471   -39.788    77.259    19.837    47.005    43.164
   8     -18.472   -15.307    33.779    40.718   -55.981   -59.252
   9     -35.005   -37.880    72.885   -21.758   -49.660    45.036
  10     -20.909   -17.551    38.460   -38.190    55.252   -59.061
  11     -37.471   -39.788    77.259    19.837    47.005    43.164
  12     -18.472   -15.307    33.779    40.718   -55.981   -59.252
  13     112.968   -57.402   -55.566    20.364    -3.779    -0.904
  14     112.968   -57.402   -55.566    20.364    -3.779    -0.904
  15     112.709   -57.296   -55.412   -20.547     6.014    -0.863
  16     112.709   -57.296   -55.412   -20.547     6.014    -0.863
  17     -10.411   -11.080    21.491    -0.120     0.055     1.195
  18     -10.411   -11.080    21.491    -0.120     0.055     1.195
  19      -6.602    -6.200    12.802    -1.817     1.315     0.634
  20      -6.602    -6.200    12.802    -1.817     1.315     0.634
  21      -6.444    -5.998    12.442     2.281    -1.070     0.179
  22      -6.444    -5.998    12.442     2.281    -1.070     0.179
  23       9.117     2.661   -11.779   -36.591    -8.380   -19.651
  24       9.117     2.661   -11.779   -36.591    -8.380   -19.651
  25       8.906     2.423   -11.329    38.786     3.713   -17.505
  26       8.906     2.423   -11.329    38.786     3.713   -17.505
  27      51.106    50.569  -101.675    -1.366    -3.097   -24.660
  28      62.848   -10.469   -52.378     0.825     0.907    12.426
  29      -9.356    57.465   -48.110     0.916     1.917     8.529
  30      -9.356    57.465   -48.110     0.916     1.917     8.529
  31      51.106    50.569  -101.675    -1.366    -3.097   -24.660
  32      62.848   -10.469   -52.378     0.825     0.907    12.426
```

For an error bar it is repeated in LAK, on a 3×3×3 mesh of k-points. Its settings, its last cycles and its gradients are:

```
ENCUT = 600
LASPH = True
EDIFF = 6.4e-06
ISMEAR = 0
SIGMA = 0.03
METAGGA = LAK
LEFG = True

       N       E                     dE             d eps       ncg     rms          rms(c)
DAV:  15     0.331373578434E+03   -0.19205E-04   -0.88195E-06  4170   0.334E-02    0.580E-02
DAV:  16     0.331373544413E+03   -0.34021E-04   -0.55372E-05  5670   0.410E-02    0.190E-02
DAV:  17     0.331373547059E+03    0.26456E-05   -0.32854E-06  3525   0.318E-02
   1 F= 0.33137355E+03 E0= 0.33137355E+03  d E =-.249345E-24

Electric field gradients (V/A^2)
---------------------------------------------------------------------
 ion       V_xx      V_yy      V_zz      V_xy      V_xz      V_yz
---------------------------------------------------------------------
   1     -55.333   108.226   -52.893    18.873    -0.174     9.939
   2     -55.333   108.226   -52.893    18.873    -0.174     9.939
   3     -55.106   107.894   -52.788   -19.436    -0.033    11.085
   4     -55.106   107.894   -52.788   -19.436    -0.033    11.085
   5     -33.767   -36.493    70.259   -21.623   -47.647    43.182
   6     -19.990   -16.913    36.904   -37.250    53.005   -56.717
   7     -36.171   -38.406    74.577    19.802    45.075    41.376
   8     -17.689   -14.768    32.457    39.680   -53.700   -56.889
   9     -33.767   -36.493    70.259   -21.623   -47.647    43.182
  10     -19.990   -16.913    36.904   -37.250    53.005   -56.717
  11     -36.171   -38.406    74.577    19.802    45.075    41.376
  12     -17.689   -14.768    32.457    39.680   -53.700   -56.889
  13     108.919   -55.455   -53.464    19.109    -3.606    -1.072
  14     108.919   -55.455   -53.464    19.109    -3.606    -1.072
  15     108.625   -55.372   -53.253   -19.281     5.768    -0.974
  16     108.625   -55.372   -53.253   -19.281     5.768    -0.974
  17     -10.058   -10.744    20.801    -0.118     0.054     1.154
  18     -10.058   -10.744    20.801    -0.118     0.054     1.154
  19      -6.699    -6.316    13.015    -1.296     1.164     0.447
  20      -6.699    -6.316    13.015    -1.296     1.164     0.447
  21      -6.565    -6.125    12.690     1.748    -0.971     0.021
  22      -6.565    -6.125    12.690     1.748    -0.971     0.021
  23       9.113     2.279   -11.392   -37.629    -8.727   -20.954
  24       9.113     2.279   -11.392   -37.629    -8.727   -20.954
  25       8.767     1.944   -10.711    39.838     3.770   -18.747
  26       8.767     1.944   -10.711    39.838     3.770   -18.747
  27      52.504    51.673  -104.177    -1.388    -3.221   -25.592
  28      65.391   -10.871   -54.520     0.835     0.932    12.224
  29      -9.448    59.726   -50.278     0.921     1.941     8.852
  30      -9.448    59.726   -50.278     0.921     1.941     8.852
  31      52.504    51.673  -104.177    -1.388    -3.221   -25.592
  32      65.391   -10.871   -54.520     0.835     0.932    12.224
```

At Sb1, atom 19 of the table, the tensor's principal values are -4.58, -8.32 and 12.90 V/Å². As 1 V/Å² is 10²⁰ V/m², Vzz = 1.290×10²¹ V/m², and η = |-0.458 − (-0.832)|/1.290 = 0.29. Its coupling is C_Q = eQVzz/h = 0.02418 × (-543) × (1.290) = -16.943 MHz.

| Site | Atoms | Vzz (10²¹ V/m²) | η |
| --- | --- | --- | --- |
| O1 | 2 | +11.519 ± 0.422 | 0.04 ± <0.01 |
| O2 | 2 | +11.513 ± 0.421 | 0.04 ± <0.01 |
| O3 | 2 | +10.918 ± 0.406 | 0.07 ± 0.01 |
| O4 | 2 | +11.019 ± 0.417 | 0.04 ± 0.01 |
| O5 | 2 | +10.911 ± 0.399 | 0.07 ± 0.01 |
| O6 | 2 | +11.048 ± 0.416 | 0.04 ± 0.01 |
| O7 | 2 | +11.546 ± 0.426 | 0.04 ± <0.01 |
| O8 | 2 | +11.537 ± 0.430 | 0.04 ± <0.01 |
| Na1 | 2 | +2.153 ± 0.069 | 0.03 ± <0.01 |
| Sb1 | 2 | +1.290 ± 0.019 | 0.29 ± 0.09 |
| Sb2 | 2 | +1.250 ± 0.024 | 0.37 ± 0.09 |
| Cs1 | 2 | -4.377 ± 0.189 | 0.99 ± 0.04 |
| Cs2 | 2 | +4.611 ± 0.102 | 0.80 ± 0.04 |
| Cs3 | 2 | -10.564 ± 0.271 | 0.04 ± <0.01 |
| Cs4 | 2 | +6.287 ± 0.254 | 0.77 ± 0.01 |
| Cs5 | 2 | +5.817 ± 0.228 | 0.68 ± 0.01 |

| Site | Nucleus | C_Q (MHz) | Lines with no applied or hyperfine field (MHz) |
| --- | --- | --- | --- |
| O1 | ¹⁷O | -7.13 ± 0.26 | 1.07, 2.14 |
| O2 | ¹⁷O | -7.13 ± 0.26 | 1.07, 2.14 |
| O3 | ¹⁷O | -6.76 ± 0.25 | 1.02, 2.03 |
| O4 | ¹⁷O | -6.82 ± 0.26 | 1.03, 2.05 |
| O5 | ¹⁷O | -6.75 ± 0.25 | 1.02, 2.02 |
| O6 | ¹⁷O | -6.84 ± 0.26 | 1.03, 2.05 |
| O7 | ¹⁷O | -7.15 ± 0.26 | 1.07, 2.14 |
| O8 | ¹⁷O | -7.14 ± 0.27 | 1.07, 2.14 |
| Na1 | ²³Na | +5.42 ± 0.17 | 2.71 |
| Sb1 | ¹²¹Sb | -16.94 ± 0.24 | 2.76, 5.00 |
| Sb2 | ¹²¹Sb | -16.42 ± 0.31 | 2.80, 4.80 |
| Cs1 | ¹³³Cs | +0.363 ± 0.016 | 0.069, 0.049, 0.070 |
| Cs2 | ¹³³Cs | -0.382 ± 0.008 | 0.062, 0.050, 0.076 |
| Cs3 | ¹³³Cs | +0.876 ± 0.022 | 0.063, 0.125, 0.188 |
| Cs4 | ¹³³Cs | -0.521 ± 0.021 | 0.083, 0.068, 0.105 |
| Cs5 | ¹³³Cs | -0.482 ± 0.019 | 0.070, 0.063, 0.098 |

## Cs3SbO4, a competing phase

Within 0.02 Å its space group is Pnma, and its cell of 32 atoms has these vectors in Å, which fix x, y and z: a₁ = (0.0000, 0.0000, -6.8019); a₂ = (0.0000, -9.1547, 0.0000); a₃ = (-12.7874, 0.0000, 0.0000). Each atom's number in VASP's tables for this cell (a supercell has its own), its site and its fractional coordinates are:

```
  1 O1    0.07127 0.75000 0.73438
  2 O1    0.42873 0.75000 0.23438
  3 O1    0.92873 0.25000 0.26562
  4 O1    0.57127 0.25000 0.76562
  5 O2    0.05473 0.75000 0.49549
  6 O2    0.44527 0.75000 0.99549
  7 O2    0.94527 0.25000 0.50451
  8 O2    0.55473 0.25000 0.00451
  9 O3    0.38332 0.92016 0.60958
 10 O3    0.11668 0.57984 0.10958
 11 O3    0.61668 0.42016 0.39042
 12 O3    0.88332 0.07984 0.89042
 13 O3    0.61668 0.07984 0.39042
 14 O3    0.88332 0.42016 0.89042
 15 O3    0.38332 0.57984 0.60958
 16 O3    0.11668 0.92016 0.10958
 17 Sb1   0.22701 0.75000 0.61182
 18 Sb1   0.27299 0.75000 0.11182
 19 Sb1   0.77299 0.25000 0.38818
 20 Sb1   0.72701 0.25000 0.88818
 21 Cs1   0.80072 0.49419 0.64650
 22 Cs1   0.69928 0.00581 0.14650
 23 Cs1   0.19929 0.99419 0.35350
 24 Cs1   0.30071 0.50581 0.85350
 25 Cs1   0.19929 0.50581 0.35350
 26 Cs1   0.30071 0.99419 0.85350
 27 Cs1   0.80072 0.00581 0.64650
 28 Cs1   0.69928 0.49419 0.14650
 29 Cs2   0.35033 0.25000 0.57610
 30 Cs2   0.14967 0.25000 0.07610
 31 Cs2   0.64967 0.75000 0.42390
 32 Cs2   0.85033 0.75000 0.92390
```

| Site | Atoms in the cell | Neighbours (within 1.2 times either atom's nearest, as they are or scaled by covalent radii, with no atom but hydrogen between; a cation among anions lists only those) |
| --- | --- | --- |
| O1 | 4 | 1 Sb at 1.89 Å; 5 Cs at 2.85–3.18 Å |
| O2 | 4 | 1 Sb at 1.89 Å; 3 Cs at 2.90–3.04 Å; 2 Cs at 3.49 Å |
| O3 | 8 | 1 Sb at 1.89 Å; 5 Cs at 2.98–3.57 Å |
| Sb1 | 4 | 4 O at 1.89–1.89 Å |
| Cs1 | 8 | 7 O at 2.98–3.57 Å |
| Cs2 | 4 | 6 O at 2.85–3.37 Å |

The main run is in r²SCAN, on a 4×3×2 mesh of k-points. Its settings, its last cycles and its gradients are:

```
ENCUT = 600
LASPH = True
EDIFF = 6.4e-06
ISMEAR = 0
SIGMA = 0.03
METAGGA = R2SCAN
LEFG = True

       N       E                     dE             d eps       ncg     rms          rms(c)
DAV:   8    -0.574245588529E+03    0.33497E-04   -0.14134E-03  6650   0.278E-01    0.175E-01
DAV:   9    -0.574245592760E+03   -0.42316E-05   -0.14663E-04  6960   0.863E-02    0.138E-01
DAV:  10    -0.574245598227E+03   -0.54672E-05   -0.56231E-06  3240   0.403E-02
   1 F= -.57424560E+03 E0= -.57424560E+03  d E =-.681125E-27

Electric field gradients (V/A^2)
---------------------------------------------------------------------
 ion       V_xx      V_yy      V_zz      V_xy      V_xz      V_yz
---------------------------------------------------------------------
   1      56.083   -57.156     1.074    -0.000   -77.688     0.000
   2      56.083   -57.156     1.074     0.000    77.688    -0.000
   3      56.083   -57.156     1.074     0.000   -77.688     0.000
   4      56.083   -57.156     1.074    -0.000    77.688     0.000
   5      45.309   -57.306    11.998     0.000    81.436    -0.000
   6      45.309   -57.306    11.998    -0.000   -81.436    -0.000
   7      45.309   -57.306    11.998     0.000    81.436     0.000
   8      45.309   -57.306    11.998    -0.000   -81.436     0.000
   9     -57.600    61.593    -3.993    -0.407     0.040    77.964
  10     -57.600    61.593    -3.993     0.407    -0.040    77.964
  11     -57.600    61.593    -3.993     0.407     0.040   -77.964
  12     -57.600    61.593    -3.993    -0.407    -0.040   -77.964
  13     -57.600    61.593    -3.993    -0.407     0.040    77.964
  14     -57.600    61.593    -3.993     0.407    -0.040    77.964
  15     -57.600    61.593    -3.993     0.407     0.040   -77.964
  16     -57.600    61.593    -3.993    -0.407    -0.040   -77.964
  17      12.585   -15.090     2.505     0.000     3.098    -0.000
  18      12.585   -15.090     2.505    -0.000    -3.098     0.000
  19      12.585   -15.090     2.505     0.000     3.098    -0.000
  20      12.585   -15.090     2.505     0.000    -3.098    -0.000
  21      -7.858     3.004     4.854   -13.359    -2.562   -31.157
  22      -7.858     3.004     4.854    13.359     2.562   -31.157
  23      -7.858     3.004     4.854    13.359    -2.562    31.157
  24      -7.858     3.004     4.854   -13.359     2.562    31.157
  25      -7.858     3.004     4.854   -13.359    -2.562   -31.157
  26      -7.858     3.004     4.854    13.359     2.562   -31.157
  27      -7.858     3.004     4.854    13.359    -2.562    31.157
  28      -7.858     3.004     4.854   -13.359     2.562    31.157
  29      38.935   -61.016    22.081     0.000   -87.119    -0.000
  30      38.935   -61.016    22.081     0.000    87.119     0.000
  31      38.935   -61.016    22.081     0.000   -87.119     0.000
  32      38.935   -61.016    22.081    -0.000    87.119     0.000
```

For an error bar it is repeated in LAK, on a 4×3×2 mesh of k-points. Its settings, its last cycles and its gradients are:

```
ENCUT = 600
LASPH = True
EDIFF = 6.4e-06
ISMEAR = 0
SIGMA = 0.03
METAGGA = LAK
LEFG = True

       N       E                     dE             d eps       ncg     rms          rms(c)
DAV:  13     0.403399747689E+03   -0.21415E-04   -0.37273E-06  3240   0.420E-02    0.539E-02
DAV:  14     0.403399712500E+03   -0.35188E-04   -0.56822E-06  3320   0.377E-02    0.222E-02
DAV:  15     0.403399716119E+03    0.36190E-05   -0.29376E-06  3240   0.388E-02
   1 F= 0.40339972E+03 E0= 0.40339972E+03  d E =-.192227E-19

Electric field gradients (V/A^2)
---------------------------------------------------------------------
 ion       V_xx      V_yy      V_zz      V_xy      V_xz      V_yz
---------------------------------------------------------------------
   1      53.852   -55.986     2.135    -0.000   -75.115     0.000
   2      53.852   -55.986     2.135     0.000    75.115    -0.000
   3      53.852   -55.986     2.135     0.000   -75.115     0.000
   4      53.852   -55.986     2.135    -0.000    75.115     0.000
   5      43.990   -54.912    10.922    -0.000    79.066    -0.000
   6      43.990   -54.912    10.922    -0.000   -79.066    -0.000
   7      43.990   -54.912    10.922    -0.000    79.066     0.000
   8      43.990   -54.912    10.922    -0.000   -79.066     0.000
   9     -55.633    59.342    -3.708    -0.943     0.811    74.368
  10     -55.633    59.342    -3.708     0.943    -0.811    74.368
  11     -55.633    59.342    -3.708     0.943     0.811   -74.368
  12     -55.633    59.342    -3.708    -0.943    -0.811   -74.368
  13     -55.633    59.342    -3.708    -0.943     0.811    74.368
  14     -55.633    59.342    -3.708     0.943    -0.811    74.368
  15     -55.633    59.342    -3.708     0.943     0.811   -74.368
  16     -55.633    59.342    -3.708    -0.943    -0.811   -74.368
  17      11.567   -14.387     2.821     0.000     4.050    -0.000
  18      11.567   -14.387     2.821    -0.000    -4.050    -0.000
  19      11.567   -14.387     2.821     0.000     4.050    -0.000
  20      11.567   -14.387     2.821     0.000    -4.050    -0.000
  21      -7.691     2.463     5.228   -12.768    -2.861   -35.122
  22      -7.691     2.463     5.228    12.768     2.861   -35.122
  23      -7.691     2.463     5.228    12.768    -2.861    35.122
  24      -7.691     2.463     5.228   -12.768     2.861    35.122
  25      -7.691     2.463     5.228   -12.768    -2.861   -35.122
  26      -7.691     2.463     5.228    12.768     2.861   -35.122
  27      -7.691     2.463     5.228    12.768    -2.861    35.122
  28      -7.691     2.463     5.228   -12.768     2.861    35.122
  29      39.937   -61.897    21.960     0.000   -92.049    -0.000
  30      39.937   -61.897    21.960     0.000    92.049     0.000
  31      39.937   -61.897    21.960     0.000   -92.049     0.000
  32      39.937   -61.897    21.960    -0.000    92.049     0.000
```

At Sb1, atom 17 of the table, the tensor's principal values are 1.63, 13.46 and -15.09 V/Å². As 1 V/Å² is 10²⁰ V/m², Vzz = -1.509×10²¹ V/m², and η = |0.163 − (1.346)|/1.509 = 0.78. Its coupling is C_Q = eQVzz/h = 0.02418 × (-543) × (-1.509) = 19.813 MHz.

| Site | Atoms | Vzz (10²¹ V/m²) | η |
| --- | --- | --- | --- |
| O1 | 4 | +11.099 ± 0.356 | 0.03 ± 0.01 |
| O2 | 4 | +11.178 ± 0.354 | 0.03 ± 0.01 |
| O3 | 8 | +11.338 ± 0.479 | 0.02 ± 0.02 |
| Sb1 | 4 | -1.509 ± 0.070 | 0.78 ± 0.04 |
| Cs1 | 8 | +3.642 ± 0.358 | 0.79 ± <0.01 |
| Cs2 | 4 | +11.803 ± 0.540 | 0.03 ± 0.03 |

| Site | Nucleus | C_Q (MHz) | Lines with no applied or hyperfine field (MHz) |
| --- | --- | --- | --- |
| O1 | ¹⁷O | -6.87 ± 0.22 | 1.03, 2.06 |
| O2 | ¹⁷O | -6.92 ± 0.22 | 1.04, 2.08 |
| O3 | ¹⁷O | -7.02 ± 0.30 | 1.05, 2.11 |
| Sb1 | ¹²¹Sb | +19.81 ± 0.92 | 4.52, 5.43 |
| Cs1 | ¹³³Cs | -0.302 ± 0.030 | 0.049, 0.039, 0.060 |
| Cs2 | ¹³³Cs | -0.979 ± 0.045 | 0.070, 0.140, 0.210 |

## Na3SbO4, a competing phase

Within 0.02 Å its space group is P2/c, and its cell of 16 atoms has these vectors in Å, which fix x, y and z: a₁ = (-1.7925, 0.0000, 5.1034); a₂ = (5.7335, 0.0000, -0.0108); a₃ = (0.0000, 6.5286, 0.0000). Each atom's number in VASP's tables for this cell (a supercell has its own), its site and its fractional coordinates are:

```
  1 O1    0.96128 0.22867 0.66473
  2 O1    0.53872 0.77133 0.66473
  3 O1    0.03872 0.77133 0.33527
  4 O1    0.46128 0.22867 0.33527
  5 O2    0.49888 0.19835 0.90233
  6 O2    0.00112 0.80165 0.90233
  7 O2    0.99888 0.19835 0.09767
  8 O2    0.50112 0.80165 0.09767
  9 Na1   0.75000 0.00000 0.38465
 10 Na2   0.25000 0.50000 0.40048
 11 Na3   0.75000 0.50000 0.12460
 12 Na3   0.25000 0.50000 0.87540
 13 Na1   0.25000 0.00000 0.61535
 14 Na2   0.75000 0.50000 0.59952
 15 Sb1   0.75000 0.00000 0.86739
 16 Sb1   0.25000 0.00000 0.13261
```

| Site | Atoms in the cell | Neighbours (within 1.2 times either atom's nearest, as they are or scaled by covalent radii, with no atom but hydrogen between; a cation among anions lists only those) |
| --- | --- | --- |
| O1 | 4 | 1 Sb at 1.94 Å; 5 Na at 2.26–2.49 Å |
| O2 | 4 | 2 Sb at 2.05–2.08 Å; 4 Na at 2.32–2.68 Å |
| Na1 | 2 | 6 O at 2.32–2.37 Å |
| Na2 | 2 | 6 O at 2.26–2.68 Å |
| Na3 | 2 | 6 O at 2.27–2.53 Å |
| Sb1 | 2 | 6 O at 1.94–2.08 Å |

The main run is in r²SCAN, on a 5×4×4 mesh of k-points. Its settings, its last cycles and its gradients are:

```
ENCUT = 600
LASPH = True
EDIFF = 3.2e-06
ISMEAR = 0
SIGMA = 0.03
METAGGA = R2SCAN
LEFG = True

       N       E                     dE             d eps       ncg     rms          rms(c)
DAV:  12    -0.150377103631E+03    0.13080E-04   -0.20846E-05  6740   0.484E-02    0.110E-02
DAV:  13    -0.150377098391E+03    0.52402E-05   -0.94708E-07  3500   0.216E-02    0.201E-03
DAV:  14    -0.150377097184E+03    0.12066E-05   -0.54678E-07  3548   0.221E-02
   1 F= -.15037710E+03 E0= -.15037710E+03  d E =-.385354E-16

Electric field gradients (V/A^2)
---------------------------------------------------------------------
 ion       V_xx      V_yy      V_zz      V_xy      V_xz      V_yz
---------------------------------------------------------------------
   1     -15.461    22.018    -6.558   -54.247    37.720   -67.894
   2     -15.461    22.018    -6.558    54.247    37.720    67.894
   3     -15.461    22.018    -6.558   -54.247    37.720   -67.894
   4     -15.461    22.018    -6.558    54.247    37.720    67.894
   5      -3.619   -22.758    26.376   -14.156   -39.891   -68.893
   6      -3.619   -22.758    26.376    14.156   -39.891    68.893
   7      -3.619   -22.758    26.376    14.156   -39.891    68.893
   8      -3.619   -22.758    26.376   -14.156   -39.891   -68.893
   9       3.817    -9.457     5.640     0.000     4.555     0.000
  10     -19.746    11.120     8.626    -0.000    15.187    -0.000
  11       1.950    -0.326    -1.623    -0.000   -19.881     0.000
  12       1.950    -0.326    -1.623     0.000   -19.881    -0.000
  13       3.817    -9.457     5.640     0.000     4.555     0.000
  14     -19.746    11.120     8.626    -0.000    15.187    -0.000
  15      29.726   -18.718   -11.009    -0.000   -66.988     0.000
  16      29.726   -18.718   -11.009    -0.000   -66.988     0.000
```

For an error bar it is repeated in LAK, on a 5×4×4 mesh of k-points. Its settings, its last cycles and its gradients are:

```
ENCUT = 600
LASPH = True
EDIFF = 3.2e-06
ISMEAR = 0
SIGMA = 0.03
METAGGA = LAK
LEFG = True

       N       E                     dE             d eps       ncg     rms          rms(c)
DAV:  15    -0.151549750394E+02   -0.26732E-04   -0.18986E-05  5684   0.546E-02    0.137E-03
DAV:  16    -0.151549784173E+02   -0.33779E-05   -0.17164E-06  3497   0.299E-02    0.934E-04
DAV:  17    -0.151549770005E+02    0.14168E-05   -0.11890E-06  3548   0.321E-02
   1 F= -.15154977E+02 E0= -.15154977E+02  d E =-.220003E-11

Electric field gradients (V/A^2)
---------------------------------------------------------------------
 ion       V_xx      V_yy      V_zz      V_xy      V_xz      V_yz
---------------------------------------------------------------------
   1     -14.829    21.361    -6.532   -52.743    36.699   -65.866
   2     -14.829    21.361    -6.532    52.743    36.699    65.866
   3     -14.829    21.361    -6.532   -52.743    36.699   -65.866
   4     -14.829    21.361    -6.532    52.743    36.699    65.866
   5      -2.078   -22.288    24.366   -14.793   -38.456   -66.471
   6      -2.078   -22.288    24.366    14.793   -38.456    66.471
   7      -2.078   -22.288    24.366    14.793   -38.456    66.471
   8      -2.078   -22.288    24.366   -14.793   -38.456   -66.471
   9       3.120    -8.797     5.677     0.000     4.159     0.000
  10     -19.075    10.887     8.188    -0.000    15.023    -0.000
  11       2.387    -0.754    -1.634    -0.000   -19.278     0.000
  12       2.387    -0.754    -1.634     0.000   -19.278    -0.000
  13       3.120    -8.797     5.677     0.000     4.159    -0.000
  14     -19.075    10.887     8.188    -0.000    15.023    -0.000
  15      28.951   -18.619   -10.333    -0.000   -65.370    -0.000
  16      28.951   -18.619   -10.333    -0.000   -65.370     0.000
```

At Sb1, atom 15 of the table, the tensor's principal values are -18.72, -60.66 and 79.37 V/Å². As 1 V/Å² is 10²⁰ V/m², Vzz = 7.937×10²¹ V/m², and η = |-1.872 − (-6.066)|/7.937 = 0.53. Its coupling is C_Q = eQVzz/h = 0.02418 × (-543) × (7.937) = -104.216 MHz.

| Site | Atoms | Vzz (10²¹ V/m²) | η |
| --- | --- | --- | --- |
| O1 | 4 | +11.138 ± 0.321 | 0.13 ± <0.01 |
| O2 | 4 | -8.643 ± 0.211 | 0.91 ± 0.05 |
| Na1 | 2 | -0.946 ± 0.066 | 0.98 ± 0.01 |
| Na2 | 2 | -2.634 ± 0.061 | 0.16 ± <0.01 |
| Na3 | 2 | +2.012 ± 0.037 | 0.97 ± 0.04 |
| Sb1 | 2 | +7.937 ± 0.181 | 0.53 ± 0.01 |

| Site | Nucleus | C_Q (MHz) | Lines with no applied or hyperfine field (MHz) |
| --- | --- | --- | --- |
| O1 | ¹⁷O | -6.89 ± 0.20 | 1.05, 2.06 |
| O2 | ¹⁷O | +5.35 ± 0.13 | 1.33, 1.44 |
| Na1 | ²³Na | -2.38 ± 0.17 | 1.37 |
| Na2 | ²³Na | -6.62 ± 0.15 | 3.33 |
| Na3 | ²³Na | +5.06 ± 0.09 | 2.90 |
| Sb1 | ¹²¹Sb | -104.2 ± 2.4 | 19.8, 29.8 |

## Mössbauer parameters from our DFT code

A Mössbauer spectrum senses three things at a nucleus. The electrons' density there moves the centre of the lines, which is the isomer shift. An electric field gradient splits them through the nucleus's quadrupole moment, and a magnetic field splits them through its magnetic moment.

The VASP runs don't give the electrons' total density at a nucleus, so a second plane-wave program, our DFT code, was given the same cell and atomic positions for F1-1, Cs3SbO4 and Na3SbO4. It was set to use r²SCAN and HSE06, a cutoff of 500 eV, Gaussian smearing and no spin–orbit coupling, with the atoms held still. Its PAW datasets are its own defaults, not VASP's. It was given no Hubbard U.

Our DFT code returns values at every nucleus. Those at Sb, which this study treats as a Mössbauer element, are listed below, rounded and with the atoms numbered as in VASP's tables. The column 'density' is the electrons' density at the nucleus in e/Å³. The last six columns are the Cartesian components of the electric field gradient in 10²¹ V/m².

```
F1-1, r²SCAN, 2×2×2 k-points, smearing of 0.03 eV
warnings on these values: gradients_without_spin_orbit
atom site       density       xx       yy       zz       xy       xz       yz
  19 Sb1    1349121.486   -0.692   -0.653    1.345   -0.330    0.160    0.091
  20 Sb1    1349121.486   -0.692   -0.653    1.345   -0.330    0.160    0.091
  21 Sb2    1349121.502   -0.676   -0.631    1.307    0.384   -0.128    0.037
  22 Sb2    1349121.502   -0.676   -0.631    1.307    0.384   -0.128    0.037

F1-1, HSE06, 2×2×2 k-points, smearing of 0.03 eV
warnings on these values: gradients_without_spin_orbit
atom site       density       xx       yy       zz       xy       xz       yz
  19 Sb1    1347861.815   -0.724   -0.677    1.401   -0.495    0.197    0.136
  20 Sb1    1347861.815   -0.724   -0.677    1.401   -0.495    0.197    0.136
  21 Sb2    1347861.825   -0.705   -0.649    1.354    0.555   -0.154    0.071
  22 Sb2    1347861.825   -0.705   -0.649    1.354    0.555   -0.154    0.071
```

```
Cs3SbO4, r²SCAN, 3×2×2 k-points, smearing of 0.03 eV
warnings on these values: gradients_without_spin_orbit
atom site       density       xx       yy       zz       xy       xz       yz
  17 Sb1    1349123.591    1.417   -1.692    0.276    0.000    0.227    0.000
  18 Sb1    1349123.591    1.417   -1.692    0.276    0.000   -0.227    0.000
  19 Sb1    1349123.591    1.417   -1.692    0.276    0.000    0.227    0.000
  20 Sb1    1349123.591    1.417   -1.692    0.276    0.000   -0.227    0.000

Cs3SbO4, HSE06, 3×2×2 k-points, smearing of 0.03 eV
warnings on these values: gradients_without_spin_orbit
atom site       density       xx       yy       zz       xy       xz       yz
  17 Sb1    1347863.806    1.793   -2.037    0.244    0.000    0.148    0.000
  18 Sb1    1347863.806    1.793   -2.037    0.244    0.000   -0.148    0.000
  19 Sb1    1347863.806    1.793   -2.037    0.244    0.000    0.148    0.000
  20 Sb1    1347863.806    1.793   -2.037    0.244    0.000   -0.148    0.000
```

```
Na3SbO4, r²SCAN, 4×3×3 k-points, smearing of 0.03 eV
warnings on these values: gradients_without_spin_orbit
atom site       density       xx       yy       zz       xy       xz       yz
  15 Sb1    1349099.658    3.322   -2.109   -1.214    0.000   -7.290    0.000
  16 Sb1    1349099.658    3.322   -2.109   -1.214    0.000   -7.290    0.000

Na3SbO4, HSE06, 4×3×3 k-points, smearing of 0.03 eV
warnings on these values: gradients_without_spin_orbit
atom site       density       xx       yy       zz       xy       xz       yz
  15 Sb1    1347836.219    3.631   -2.277   -1.355    0.000   -8.140    0.000
  16 Sb1    1347836.219    3.631   -2.277   -1.355    0.000   -8.140    0.000
```

The warning gradients_without_spin_orbit means that spin–orbit coupling, which was left out, can change the field gradients at and near heavy atoms.

Where a site has several atoms, its value is their mean. Where r²SCAN gives a and HSE06 gives b, the result is (a + b)/2 ± |a − b|/2. That ± shows how much the choice of functional matters. It leaves out any error that both runs share, such as from the structure or from the atoms' vibrations.

The isomer shift between two sites of one isotope is δ = α Δρ, where Δρ is the difference between the electrons' densities at their nuclei. The factor α depends on how the nucleus's size changes when it is excited, and can have either sign. These runs don't give α, so no shift is stated in mm/s, and whether a spectrometer would resolve two sites is left open. The ratios between one element's differences in density are still those between its differences in isomer shift. A measured line also moves with the atoms' vibrations (the second-order Doppler shift), which isn't included.

Nearly all of the density at a nucleus comes from the innermost shells, which bonding hardly changes, and its total depends on the functional. So a difference is only taken within one functional, from a calculated site that serves as the element's zero. The zero for Sb is Sb1 of Cs3SbO4. There r²SCAN's total minus HSE06's is 1349123.591 − 1347863.806 = +1259.785 e/Å³.

| Phase | Site | Atoms | r²SCAN | HSE06 | Density difference Δρ (e/Å³) |
| --- | --- | --- | --- | --- | --- |
| F1-1 | Sb1 | 2 | 1349121.486 − 1349123.591 = -2.105 | 1347861.815 − 1347863.806 = -1.991 | -2.05 ± 0.06 |
| F1-1 | Sb2 | 2 | 1349121.502 − 1349123.591 = -2.089 | 1347861.825 − 1347863.806 = -1.981 | -2.04 ± 0.05 |
| Cs3SbO4 | Sb1 | 4 | 1349123.591 − 1349123.591 = +0.000 | 1347863.806 − 1347863.806 = +0.000 | 0 (by definition) |
| Na3SbO4 | Sb1 | 2 | 1349099.658 − 1349123.591 = -23.933 | 1347836.219 − 1347863.806 = -27.587 | -25.76 ± 1.83 |

Between F1-1 and a competing phase, the two sites of Sb in the table that an isomer shift would separate least are Sb2 of F1-1 and Sb1 of Cs3SbO4. Their difference is 1349121.502 − 1349123.591 = -2.089 e/Å³ in r²SCAN and 1347861.825 − 1347863.806 = -1.981 e/Å³ in HSE06, or -2.04 ± 0.05 e/Å³.

The field gradient sets the quadrupole splitting, and our DFT code's is a second program's value to set beside VASP's. Each atom's tensor above is diagonalised by itself, and the site's eigenvalues are named so that |Vzz| ≥ |Vyy| ≥ |Vxx|. The asymmetry is η = (Vxx − Vyy)/Vzz. The eigenvalues are in 10²¹ V/m².

| Phase | Site | Functional | Vxx | Vyy | Vzz | η |
| --- | --- | --- | --- | --- | --- | --- |
| F1-1 | Sb1 | r²SCAN | -0.343 | -1.017 | +1.360 | (-0.343 − (-1.017))/1.360 = 0.496 |
| F1-1 | Sb1 | HSE06 | -0.206 | -1.217 | +1.423 | (-0.206 − (-1.217))/1.423 = 0.710 |
| F1-1 | Sb2 | r²SCAN | -0.271 | -1.044 | +1.315 | (-0.271 − (-1.044))/1.315 = 0.588 |
| F1-1 | Sb2 | HSE06 | -0.123 | -1.243 | +1.366 | (-0.123 − (-1.243))/1.366 = 0.820 |
| Cs3SbO4 | Sb1 | r²SCAN | +0.232 | +1.461 | -1.692 | (0.232 − 1.461)/(-1.692) = 0.726 |
| Cs3SbO4 | Sb1 | HSE06 | +0.230 | +1.807 | -2.037 | (0.230 − 1.807)/(-2.037) = 0.774 |
| Na3SbO4 | Sb1 | r²SCAN | -2.109 | -6.581 | +8.689 | (-2.109 − (-6.581))/8.689 = 0.515 |
| Na3SbO4 | Sb1 | HSE06 | -2.277 | -7.375 | +9.651 | (-2.277 − (-7.375))/9.651 = 0.528 |

Taken together, the runs give these gradients.

| Phase | Site | Atoms | Vzz (10²¹ V/m²) | η |
| --- | --- | --- | --- | --- |
| F1-1 | Sb1 | 2 | +1.39 ± 0.03 | 0.60 ± 0.11 |
| F1-1 | Sb2 | 2 | +1.34 ± 0.03 | 0.70 ± 0.12 |
| Cs3SbO4 | Sb1 | 4 | -1.86 ± 0.17 | 0.75 ± 0.02 |
| Na3SbO4 | Sb1 | 2 | +9.17 ± 0.48 | 0.52 ± 0.01 |

The DFT code runs printed above had no spin, so they give no magnetic field at a nucleus.

## Pictures

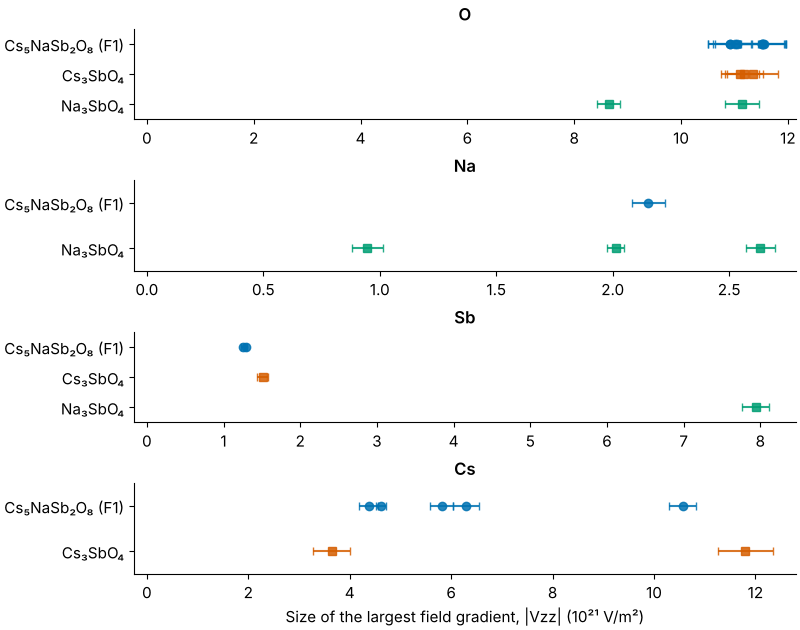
The size of the largest principal field gradient, |Vzz|, at each site of Cs5NaSb2O8 (F1), as circles, and of its competing phases, as squares, in VASP's r²SCAN. A bar is the change to LAK. Each element has its own scale.

Each is the whole time from the start to the converged result. Like runs can differ several times over from one machine to another.

```
Our DFT code, r²SCAN, densities at the nuclei, Cs5NaSb2O8 (F1-1), 32 atoms, 500 eV, 2×2×2 k-points: 0.27 min on 16 virtual CPU cores (Intel(R) Xeon(R) Processor @ 2.30GHz)
Our DFT code, HSE06, densities at the nuclei, Cs5NaSb2O8 (F1-1), 32 atoms, 500 eV, 2×2×2 k-points: 2.6 min on 16 virtual CPU cores (Intel(R) Xeon(R) Processor @ 2.30GHz)
Our DFT code, r²SCAN, densities at the nuclei, Cs3SbO4, 32 atoms, 500 eV, 3×2×2 k-points: 0.63 min on 16 virtual CPU cores (Intel(R) Xeon(R) Processor @ 2.50GHz)
Our DFT code, HSE06, densities at the nuclei, Cs3SbO4, 32 atoms, 500 eV, 3×2×2 k-points: 2.3 min on 16 virtual CPU cores (Intel(R) Xeon(R) Processor)
Our DFT code, r²SCAN, densities at the nuclei, Na3SbO4, 16 atoms, 500 eV, 4×3×3 k-points: 0.10 min on 16 virtual CPU cores (Intel(R) Xeon(R) Processor @ 2.50GHz)
Our DFT code, HSE06, densities at the nuclei, Na3SbO4, 16 atoms, 500 eV, 4×3×3 k-points: 0.45 min on 16 virtual CPU cores (Intel(R) Xeon(R) Processor @ 2.30GHz)
```

## Warnings and later runs

These are from the report's output for this calculation, and apply here too.

Warning: VASP freezes the atoms' inner shells, so their response is missing from its field gradients, and from their ±. In tests with a second program, our DFT code, freezing them usually left the gradients too small at Sb, often by more than such a ±. Any quadrupole coupling, splitting or resonance there would share that error.

Further known sources of error: the PAW files or their frozen cores.
